# Vibrations at the zone centre, in DFT: CaNi5Sn3, polymorph S1

CaNi5Sn3 is treated as an alloy, with no charges.

## The relaxed cell

Frequencies are curvatures of the energy at its minimum, and a low one moves a lot with a small error in the structure. So the cell and the atoms were relaxed again with the settings that give the forces: r²SCAN+rVV10 in our DFT code, with projector-augmented waves up to 500 eV and a mesh of 8×5×5 k-points through Γ. All the runs here are without spin polarisation or spin–orbit coupling, so what follows holds for the unpolarised crystal only. Our DFT code's steps follow, between which the energy can also shift slightly as the basis follows the cell. The aim was forces under 0.004 eV/Å and stresses under 0.01 GPa.

| Step | Energy above the lowest (meV/atom) | Largest force component (eV/Å) | Pressure (GPa) |
| --- | --- | --- | --- |
| 1 | 0.238 | 0.0873 | -0.075 |
| 2 | 0.033 | 0.0265 | 0.013 |
| 3 | 0.000 | 0.0036 | 0.009 |
| 4 | 0.000 | 0.0007 | 0.000 |

The volume went from 16.226 to 16.222 Å³ per atom. The total energy at rest is -5461.7007 eV per atom, which compares only with runs of the same build and settings. The space group is P-62m and the point group -6m2. The primitive cell that it returned, averaged over that symmetry, has these vectors, as rows in Å. They fix the Cartesian axes x, y and z of every tensor below:

```
 0.0000   0.0000   4.1875
 8.9732   0.0000   0.0000
-4.4866   7.7710   0.0000
```

The conventional cell, to whose axes a, b and c the modes' labels refer, is:

```
 8.9732   0.0000   0.0000
-4.4866   7.7710   0.0000
 0.0000   0.0000   4.1875
```

| Atom | Fractional coordinates in the primitive cell |
| --- | --- |
| Ca1 | 0.00000 0.33333 0.66667 |
| Ca2 | 0.00000 0.66667 0.33333 |
| Ni1 | 0.50000 0.83425 0.17163 |
| Ni2 | 0.50000 0.82837 0.66262 |
| Ni3 | 0.50000 0.33738 0.16575 |
| Ni4 | 0.50000 0.17163 0.83425 |
| Ni5 | 0.50000 0.16575 0.33738 |
| Ni6 | 0.50000 0.66262 0.82837 |
| Ni7 | 0.00000 0.67304 0.67304 |
| Ni8 | 0.00000 0.00000 0.32696 |
| Ni9 | 0.00000 0.32696 0.00000 |
| Ni10 | 0.50000 0.00000 0.00000 |
| Sn1 | 0.00000 0.00000 0.79264 |
| Sn2 | 0.00000 0.20736 0.20736 |
| Sn3 | 0.00000 0.79264 0.00000 |
| Sn4 | 0.50000 0.50070 0.50070 |
| Sn5 | 0.50000 0.49930 0.00000 |
| Sn6 | 0.50000 0.00000 0.49930 |

On the 8×5×5 k-mesh, r²SCAN+rVV10 gives this structure no gap. The levels are filled as a metal's, with a Gaussian smearing of 0.1 eV, and the frequencies can depend on both that width and the mesh. The response to an electric field wasn't calculated, as that is done here only for gaps above 0.3 eV.

## Displaced cells and force constants

Each atom that symmetry doesn't relate to an earlier one was moved by 0.015 Å, in as many directions as its site's symmetry needs, and in both senses unless symmetry turns one into the other. That takes 14 cells, where there would be 108 without symmetry. Our DFT code returned these energies in eV (at zero smearing) and forces along x, y and z in eV/Å, with the shifts in Å:

```
at rest; energy -98310.613269
Ca1 0.00000 0.00000 0.00000
Ca2 0.00000 0.00000 0.00000
Ni1 -0.00010 -0.00001 0.00000
Ni2 0.00006 -0.00008 0.00000
Ni3 0.00004 0.00010 0.00000
Ni4 0.00004 -0.00010 0.00000
Ni5 0.00006 0.00008 0.00000
Ni6 -0.00010 0.00001 0.00000
Ni7 -0.00019 -0.00034 0.00000
Ni8 -0.00019 0.00034 0.00000
Ni9 0.00039 0.00000 0.00000
Ni10 0.00000 0.00000 0.00000
Sn1 0.00035 -0.00061 0.00000
Sn2 0.00035 0.00061 0.00000
Sn3 -0.00071 0.00000 0.00000
Sn4 -0.00019 -0.00032 0.00000
Sn5 0.00037 0.00000 0.00000
Sn6 -0.00019 0.00032 0.00000

Ca1 moved by 0.01359 0.00000 0.00634; energy -98310.612801
Ca1 -0.05940 0.00014 -0.02058
Ca2 -0.00061 -0.00068 0.00010
Ni1 0.00051 0.00106 0.00045
Ni2 0.00253 0.00033 0.00044
Ni3 0.00102 -0.00078 0.00046
Ni4 0.00135 -0.00006 0.00062
Ni5 0.00101 0.00187 0.00067
Ni6 0.00270 0.00136 0.00074
Ni7 0.00878 -0.00143 -0.00004
Ni8 0.00214 0.00279 -0.00003
Ni9 0.00280 -0.00473 -0.00002
Ni10 0.00020 -0.00005 0.00022
Sn1 0.00884 -0.00200 0.00009
Sn2 0.00115 -0.00219 0.00009
Sn3 0.00284 0.00465 0.00009
Sn4 0.01407 -0.00957 0.00576
Sn5 -0.00247 -0.00065 0.00556
Sn6 0.01255 0.00994 0.00537

Ca1 moved by -0.01359 0.00000 -0.00634; energy -98310.612802
Ca1 0.05900 0.00014 0.02058
Ca2 0.00061 0.00067 -0.00010
Ni1 -0.00072 -0.00108 -0.00045
Ni2 -0.00241 -0.00049 -0.00046
Ni3 -0.00092 0.00096 -0.00044
Ni4 -0.00144 -0.00007 -0.00073
Ni5 -0.00087 -0.00171 -0.00068
Ni6 -0.00273 -0.00124 -0.00061
Ni7 -0.00865 0.00075 0.00002
Ni8 -0.00256 -0.00221 0.00003
Ni9 -0.00205 0.00487 0.00004
Ni10 -0.00020 0.00005 -0.00022
Sn1 -0.00832 0.00089 -0.00009
Sn2 -0.00046 0.00342 -0.00009
Sn3 -0.00419 -0.00457 -0.00009
Sn4 -0.01406 0.00860 -0.00537
Sn5 0.00323 0.00063 -0.00556
Sn6 -0.01328 -0.00964 -0.00577

Ni1 moved by 0.01359 0.00000 0.00634; energy -98310.612491
Ca1 0.00061 0.00067 0.00045
Ca2 0.00260 0.00084 0.00064
Ni1 -0.07525 -0.01098 -0.05949
Ni2 0.00042 -0.00346 -0.00003
Ni3 0.00481 0.00091 -0.00002
Ni4 -0.00125 -0.00238 0.00137
Ni5 0.01415 0.00558 0.00107
Ni6 -0.00171 0.00170 -0.00293
Ni7 -0.00006 0.00010 -0.00010
Ni8 0.00800 0.01336 0.01710
Ni9 0.00481 0.00096 0.00039
Ni10 0.01441 -0.00669 -0.00119
Sn1 0.00220 0.00056 0.00008
Sn2 0.00254 0.00174 0.00019
Sn3 -0.00159 -0.01551 0.04259
Sn4 0.00057 0.00037 0.00027
Sn5 0.02590 0.00754 0.00103
Sn6 -0.00115 0.00469 -0.00141

Ni1 moved by -0.01359 0.00000 -0.00634; energy -98310.612651
Ca1 -0.00061 -0.00067 -0.00045
Ca2 -0.00283 -0.00069 -0.00072
Ni1 0.07527 0.01214 0.05795
Ni2 -0.00029 0.00329 0.00002
Ni3 -0.00474 -0.00073 0.00003
Ni4 0.00138 0.00218 -0.00136
Ni5 -0.01302 -0.00483 -0.00105
Ni6 0.00149 -0.00152 0.00290
Ni7 -0.00035 -0.00076 0.00009
Ni8 -0.00830 -0.01218 -0.01633
Ni9 -0.00414 -0.00102 -0.00041
Ni10 -0.01353 0.00620 0.00115
Sn1 -0.00147 -0.00177 -0.00007
Sn2 -0.00180 -0.00049 -0.00019
Sn3 0.00010 0.01489 -0.04166
Sn4 -0.00092 -0.00098 -0.00028
Sn5 -0.02697 -0.00882 -0.00095
Sn6 0.00073 -0.00424 0.00135

Ni1 moved by -0.00750 0.01299 0.00000; energy -98310.612393
Ca1 0.00070 0.00165 0.00000
Ca2 -0.00285 0.00025 0.00000
Ni1 0.02976 -0.12215 0.00000
Ni2 -0.00146 0.00517 0.00000
Ni3 -0.00375 -0.00121 0.00000
Ni4 -0.00152 -0.00271 0.00000
Ni5 0.00129 0.00219 0.00000
Ni6 -0.00078 0.01338 0.00000
Ni7 -0.00020 -0.00092 0.00000
Ni8 0.00523 0.00115 0.00000
Ni9 -0.00121 0.00077 0.00000
Ni10 -0.01626 0.00873 0.00000
Sn1 -0.00134 -0.00118 0.00000
Sn2 -0.00081 -0.00149 0.00000
Sn3 -0.00878 0.03636 0.00000
Sn4 0.00084 0.00144 0.00000
Sn5 0.00391 0.00427 0.00000
Sn6 -0.00276 0.05429 0.00000

Ni1 moved by 0.00750 -0.01299 0.00000; energy -98310.612333
Ca1 -0.00067 -0.00161 0.00000
Ca2 0.00262 -0.00014 0.00000
Ni1 -0.03121 0.12163 0.00000
Ni2 0.00153 -0.00528 0.00000
Ni3 0.00380 0.00142 0.00000
Ni4 0.00166 0.00248 0.00000
Ni5 -0.00132 -0.00212 0.00000
Ni6 0.00053 -0.01442 0.00000
Ni7 -0.00018 0.00022 0.00000
Ni8 -0.00557 -0.00059 0.00000
Ni9 0.00197 -0.00081 0.00000
Ni10 0.01738 -0.00936 0.00000
Sn1 0.00213 -0.00006 0.00000
Sn2 0.00156 0.00276 0.00000
Sn3 0.00743 -0.03730 0.00000
Sn4 -0.00127 -0.00219 0.00000
Sn5 -0.00304 -0.00421 0.00000
Sn6 0.00265 -0.05042 0.00000

Ni7 moved by 0.01359 0.00000 0.00634; energy -98310.612460
Ca1 0.00845 0.00117 -0.00002
Ca2 0.00236 -0.00481 -0.00005
Ni1 0.00004 0.00006 -0.00009
Ni2 0.01875 -0.00709 0.01744
Ni3 0.00138 0.00092 0.00041
Ni4 -0.00040 -0.00001 -0.00009
Ni5 0.00303 0.00190 0.00039
Ni6 0.00798 -0.01011 0.01634
Ni7 -0.09478 -0.00384 -0.05818
Ni8 -0.00072 0.00119 0.00047
Ni9 -0.00015 -0.00088 0.00045
Ni10 -0.00034 0.00111 -0.00038
Sn1 0.04275 0.01565 -0.00073
Sn2 0.00065 0.00080 -0.00040
Sn3 -0.00127 -0.00626 -0.00061
Sn4 0.00817 0.01241 0.02450
Sn5 0.00190 -0.00246 0.00029
Sn6 0.00218 0.00025 0.00028

Ni7 moved by -0.01359 0.00000 -0.00634; energy -98310.612439
Ca1 -0.00898 -0.00118 0.00004
Ca2 -0.00235 0.00471 0.00002
Ni1 -0.00025 -0.00009 0.00010
Ni2 -0.01779 0.00677 -0.01602
Ni3 -0.00129 -0.00072 -0.00039
Ni4 0.00048 -0.00019 0.00010
Ni5 -0.00294 -0.00179 -0.00041
Ni6 -0.00832 0.01061 -0.01709
Ni7 0.09170 0.00266 0.05882
Ni8 0.00033 -0.00051 -0.00045
Ni9 0.00094 0.00085 -0.00047
Ni10 0.00030 -0.00112 0.00035
Sn1 -0.03940 -0.01562 0.00052
Sn2 0.00007 0.00044 0.00039
Sn3 -0.00002 0.00616 0.00064
Sn4 -0.00879 -0.01382 -0.02558
Sn5 -0.00114 0.00246 -0.00028
Sn6 -0.00254 0.00040 -0.00028

Ni10 moved by 0.01359 0.00000 0.00634; energy -98310.612713
Ca1 0.00020 0.00004 0.00022
Ca2 0.00020 -0.00004 0.00022
Ni1 0.01341 -0.00926 -0.00114
Ni2 0.00097 -0.00117 -0.00118
Ni3 0.01523 0.00640 -0.00120
Ni4 0.01523 -0.00640 -0.00120
Ni5 0.00097 0.00117 -0.00118
Ni6 0.01341 0.00926 -0.00114
Ni7 -0.00050 0.00080 -0.00035
Ni8 -0.00050 -0.00080 -0.00035
Ni9 0.00196 0.00000 -0.00039
Ni10 -0.07508 0.00000 -0.01416
Sn1 0.00038 -0.00650 0.00687
Sn2 0.00038 0.00650 0.00687
Sn3 0.00862 0.00000 0.00625
Sn4 0.00198 -0.00111 0.00062
Sn5 0.00117 0.00000 0.00061
Sn6 0.00198 0.00111 0.00062

Ni10 moved by -0.01359 0.00000 -0.00634; energy -98310.612710
Ca1 -0.00021 -0.00006 -0.00022
Ca2 -0.00021 0.00006 -0.00022
Ni1 -0.01452 0.00982 0.00121
Ni2 -0.00078 0.00105 0.00116
Ni3 -0.01421 -0.00562 0.00115
Ni4 -0.01421 0.00562 0.00115
Ni5 -0.00078 -0.00105 0.00116
Ni6 -0.01452 -0.00982 0.00121
Ni7 0.00015 -0.00143 0.00038
Ni8 0.00015 0.00143 0.00038
Ni9 -0.00126 0.00000 0.00034
Ni10 0.07569 0.00000 0.01416
Sn1 0.00042 0.00480 -0.00645
Sn2 0.00042 -0.00480 -0.00645
Sn3 -0.01092 0.00000 -0.00710
Sn4 -0.00236 0.00045 -0.00061
Sn5 -0.00048 0.00000 -0.00063
Sn6 -0.00236 -0.00045 -0.00061

Sn1 moved by 0.01359 0.00000 0.00634; energy -98310.611972
Ca1 0.00870 -0.00173 0.00009
Ca2 0.00082 0.00306 0.00008
Ni1 0.00174 -0.00076 0.00007
Ni2 0.01156 0.02188 0.04098
Ni3 -0.00111 0.00087 0.00020
Ni4 0.03330 0.00424 0.04377
Ni5 0.00075 0.00190 0.00007
Ni6 0.00206 0.00000 0.00019
Ni7 0.03963 0.01694 -0.00053
Ni8 0.00009 0.00016 -0.00040
Ni9 0.02941 0.02363 -0.00069
Ni10 -0.00004 -0.00552 0.00643
Sn1 -0.14494 -0.05088 -0.09291
Sn2 -0.00246 0.00127 -0.00066
Sn3 0.01334 -0.01039 -0.00061
Sn4 0.00243 0.00097 0.00015
Sn5 0.00354 0.00301 0.00014
Sn6 0.00119 -0.00866 0.00364

Sn1 moved by -0.01359 0.00000 -0.00634; energy -98310.612002
Ca1 -0.00846 0.00164 -0.00009
Ca2 -0.00079 -0.00303 -0.00009
Ni1 -0.00193 0.00075 -0.00008
Ni2 -0.01174 -0.02295 -0.04330
Ni3 0.00115 -0.00071 -0.00018
Ni4 -0.03187 -0.00396 -0.04054
Ni5 -0.00065 -0.00174 -0.00007
Ni6 -0.00227 0.00003 -0.00019
Ni7 -0.04252 -0.01879 0.00072
Ni8 -0.00049 0.00052 0.00039
Ni9 -0.02735 -0.02229 0.00056
Ni10 0.00000 0.00578 -0.00689
Sn1 0.14610 0.04954 0.09221
Sn2 0.00320 -0.00016 0.00063
Sn3 -0.01525 0.01081 0.00068
Sn4 -0.00283 -0.00166 -0.00013
Sn5 -0.00274 -0.00302 -0.00014
Sn6 -0.00157 0.00922 -0.00349

Sn4 moved by 0.01359 0.00000 0.00634; energy -98310.612348
Ca1 0.01384 -0.00894 0.00537
Ca2 0.01310 -0.00991 0.00576
Ni1 0.00063 0.00150 0.00027
Ni2 0.04437 0.02172 -0.00147
Ni3 0.00181 0.00628 0.00101
Ni4 0.00101 0.00070 0.00027
Ni5 0.02434 0.00839 0.00104
Ni6 -0.00104 0.00319 -0.00137
Ni7 0.00832 0.01305 0.02563
Ni8 0.00215 0.00231 0.00028
Ni9 0.00014 -0.00144 0.00029
Ni10 0.00218 -0.00077 0.00061
Sn1 0.00301 0.00274 0.00014
Sn2 0.00177 0.00950 0.00349
Sn3 -0.00158 -0.00069 0.00014
Sn4 -0.11736 -0.04685 -0.04121
Sn5 0.00100 -0.00073 -0.00012
Sn6 0.00231 -0.00005 -0.00012

Sn4 moved by -0.01359 0.00000 -0.00634; energy -98310.612340
Ca1 -0.01429 0.00931 -0.00576
Ca2 -0.01274 0.00958 -0.00537
Ni1 -0.00086 -0.00156 -0.00027
Ni2 -0.04212 -0.02039 0.00129
Ni3 -0.00171 -0.00587 -0.00098
Ni4 -0.00089 -0.00088 -0.00027
Ni5 -0.02607 -0.00939 -0.00094
Ni6 0.00084 -0.00357 0.00138
Ni7 -0.00864 -0.01318 -0.02444
Ni8 -0.00258 -0.00164 -0.00029
Ni9 0.00064 0.00143 -0.00028
Ni10 -0.00216 0.00079 -0.00062
Sn1 -0.00225 -0.00389 -0.00014
Sn2 -0.00099 -0.00839 -0.00364
Sn3 0.00015 0.00071 -0.00014
Sn4 0.11659 0.04551 0.04024
Sn5 -0.00023 0.00072 0.00012
Sn6 -0.00271 0.00069 0.00012
```

The force constants are Φ(iα, jβ) = −ΔF(jβ)/Δu(iα), with the forces at rest taken off. In the first cell the force on Ca1 changes by -0.06253 eV/Å along its shift, so its spring that way is 0.06253/0.015 = 4.169 eV/Å² from this one sense. The two senses are averaged, and symmetry supplies the other atoms.

An exact Φ is symmetric, and each row sums to zero over the atoms, since moving the whole crystal costs nothing. The raw one is asymmetric by 0.00025 eV/Å² in root mean square and 0.0032 at most, and its sums miss zero by up to 0.00024. Both faults were taken out. That repair, weighted by the masses and applied to a mode's eigenvector, measures the mode's noise, which is taken as no less than the root-mean-square asymmetry divided by the mode's mean mass, weighted by the squared displacements. For the lowest mode its size is 6.32e-06 eV/Å²/amu, which is worth 521.47 × √6.32e-06 = 1.3 cm⁻¹. A mode whose frequency is under its own noise can't be told from zero.

Each site's own block of Φ gives the springs that hold it when all other atoms stand still, and the frequencies at which it would rattle alone:

| Site | Atoms | Principal springs (eV/Å²) | Lone frequencies (cm⁻¹) |
| --- | --- | --- | --- |
| Ca1 | 2 | 3.24 4.36 4.36 | 148 172 172 |
| Ni1 | 6 | 5.38 9.26 10.03 | 158 207 216 |
| Ni7 | 3 | 6.72 7.27 9.22 | 176 184 207 |
| Ni10 | 1 | 2.23 5.55 5.55 | 102 160 160 |
| Sn1 | 3 | 4.31 12.84 14.59 | 99 171 183 |
| Sn4 | 3 | 6.42 6.64 14.49 | 121 123 182 |

## The modes

Dividing Φ by the square roots of the two masses gives the dynamical matrix, whose eigenvalues are the squared frequencies. Three are the crystal's rigid translations, which leaves 51 optical modes. The matrix was first split by the point group's representations, so that each mode has a label however close two frequencies lie. By symmetry the optical modes are 5A1′ + 5E″, allowed in Raman spectra alone; 5A2″, allowed in infrared spectra alone; 12E′, allowed in both Raman and infrared spectra; 2A1″ + 5A2′, allowed in neither.

For the highest mode the eigenvalue is 0.2824 eV/Å²/amu, and 521.47 × √0.2824 = 277.1 cm⁻¹. The number of atoms that take part is the inverse of the sum of the squares of their shares of the kinetic energy.

| Mode | cm⁻¹ | THz | Symmetry | Allowed in | Atoms taking part | Kinetic energy and motion |
| --- | --- | --- | --- | --- | --- | --- |
| 1 | 78.2 | 2.34 | E′ | Raman and infrared | 6.2 | Sn 88% |
| 2 | 85.6 | 2.57 | E″ | Raman | 9.4 | Sn 55%, Ni 45% |
| 3 | 91.3 | 2.74 | A2″ | infrared | 4.3 | Ni 49%, Sn 42% |
| 4 | 94.7 | 2.84 | A2′ | silent | 10.8 | Sn 62%, Ni 38% |
| 5 | 95.7 | 2.87 | E″ | Raman | 5.2 | Sn 83%, Ni 17% |
| 6 | 100.0 | 3.00 | E′ | Raman and infrared | 11.6 | Sn 65%, Ni 26% |
| 7 | 106.6 | 3.20 | A1′ | Raman | 10.5 | Sn 72%, Ni 28% |
| 8 | 107.5 | 3.22 | A2″ | infrared | 3.7 | Ni 67%, Sn 26% |
| 9 | 122.0 | 3.66 | A2′ | silent | 7.1 | Sn 67%, Ni 33% |
| 10 | 126.1 | 3.78 | A1′ | Raman | 6.7 | Sn 84%, Ni 16% |
| 11 | 126.2 | 3.78 | E′ | Raman and infrared | 10.6 | Ni 71%, Sn 27% |
| 12 | 140.1 | 4.20 | E′ | Raman and infrared | 11.2 | Ni 88% |
| 13 | 145.4 | 4.36 | A2′ | silent | 9.8 | Ni 75%, Sn 25% |
| 14 | 148.7 | 4.46 | A1″ | silent | 2.0 | Ca 100% |
| 15 | 159.7 | 4.79 | A2″ | infrared | 3.3 | Ca 76%, Sn 16% |
| 16 | 160.9 | 4.82 | E′ | Raman and infrared | 11.8 | Ni 45%, Sn 29%, Ca 25% |
| 17 | 168.0 | 5.04 | E′ | Raman and infrared | 9.8 | Ni 44%, Ca 36%, Sn 20% |
| 18 | 172.5 | 5.17 | E″ | Raman | 11.8 | Ni 83%, Sn 17% |
| 19 | 174.2 | 5.22 | A1′ | Raman | 8.5 | Ni 91% |
| 20 | 179.0 | 5.37 | E′ | Raman and infrared | 6.6 | Ni 52%, Ca 46% |
| 21 | 189.1 | 5.67 | E′ | Raman and infrared | 5.6 | Ca 57%, Ni 32% |
| 22 | 197.0 | 5.91 | E′ | Raman and infrared | 14.4 | Ni 68%, Sn 21% |
| 23 | 197.5 | 5.92 | A1′ | Raman | 5.1 | Ni 94% |
| 24 | 204.4 | 6.13 | A2′ | silent | 9.6 | Ni 96% |
| 25 | 206.3 | 6.19 | A1″ | silent | 6.0 | Ni 100% |
| 26 | 210.0 | 6.30 | A2″ | infrared | 7.0 | Ni 64%, Sn 34% |
| 27 | 218.7 | 6.56 | A2′ | silent | 10.5 | Ni 58%, Sn 42% |
| 28 | 219.8 | 6.59 | E′ | Raman and infrared | 12.0 | Ni 71%, Sn 29% |
| 29 | 233.3 | 7.00 | E′ | Raman and infrared | 9.2 | Ni 92% |
| 30 | 239.8 | 7.19 | E″ | Raman | 9.6 | Ni 87% |
| 31 | 246.6 | 7.39 | E′ | Raman and infrared | 14.2 | Ni 59%, Sn 41% |
| 32 | 269.2 | 8.07 | A1′ | Raman | 9.0 | Ni 71%, Sn 29% |
| 33 | 270.0 | 8.09 | E″ | Raman | 10.8 | Ni 67%, Sn 33% |
| 34 | 277.1 | 8.31 | A2″ | infrared | 12.0 | Ni 70%, Sn 30% |

The eigenvectors of the lowest and highest modes follow, weighted by mass and of unit length, with one partner of any degenerate set:

| Atom | 78 cm⁻¹ (E′) | 86 cm⁻¹ (E″) | 91 cm⁻¹ (A2″) | 270 cm⁻¹ (E″) | 277 cm⁻¹ (A2″) |
| --- | --- | --- | --- | --- | --- |
| Ca1 | -0.060 0.113 0.000 | 0.000 0.000 0.000 | 0.000 0.000 0.214 | 0.000 0.000 0.000 | 0.000 0.000 -0.027 |
| Ca2 | -0.123 0.035 0.000 | 0.000 0.000 0.000 | 0.000 0.000 0.214 | 0.000 0.000 0.000 | 0.000 0.000 -0.027 |
| Ni1 | 0.030 -0.036 0.000 | 0.000 0.000 -0.221 | 0.000 0.000 -0.073 | 0.000 0.000 -0.405 | 0.000 0.000 0.294 |
| Ni2 | -0.106 -0.058 0.000 | 0.000 0.000 -0.130 | 0.000 0.000 -0.073 | 0.000 0.000 0.344 | 0.000 0.000 0.294 |
| Ni3 | -0.057 0.070 0.000 | 0.000 0.000 0.351 | 0.000 0.000 -0.073 | 0.000 0.000 0.061 | 0.000 0.000 0.294 |
| Ni4 | 0.073 0.017 0.000 | 0.000 0.000 0.001 | 0.000 0.000 -0.073 | 0.000 0.000 0.422 | 0.000 0.000 0.294 |
| Ni5 | -0.063 -0.004 0.000 | 0.000 0.000 0.307 | 0.000 0.000 -0.073 | 0.000 0.000 -0.112 | 0.000 0.000 0.294 |
| Ni6 | -0.013 0.123 0.000 | 0.000 0.000 -0.308 | 0.000 0.000 -0.073 | 0.000 0.000 -0.310 | 0.000 0.000 0.294 |
| Ni7 | -0.043 0.041 0.000 | 0.000 0.000 -0.209 | 0.000 0.000 0.080 | 0.000 0.000 -0.015 | 0.000 0.000 -0.241 |
| Ni8 | -0.059 0.060 0.000 | 0.000 0.000 0.041 | 0.000 0.000 0.080 | 0.000 0.000 0.228 | 0.000 0.000 -0.241 |
| Ni9 | -0.068 0.037 0.000 | 0.000 0.000 0.168 | 0.000 0.000 0.080 | 0.000 0.000 -0.213 | 0.000 0.000 -0.241 |
| Ni10 | 0.116 -0.094 0.000 | 0.000 0.000 0.000 | 0.000 0.000 -0.663 | 0.000 0.000 0.000 | 0.000 0.000 0.067 |
| Sn1 | 0.288 -0.542 0.000 | 0.000 0.000 -0.106 | 0.000 0.000 -0.198 | 0.000 0.000 -0.415 | 0.000 0.000 -0.311 |
| Sn2 | -0.104 -0.059 0.000 | 0.000 0.000 0.539 | 0.000 0.000 -0.198 | 0.000 0.000 0.027 | 0.000 0.000 -0.311 |
| Sn3 | 0.510 0.039 0.000 | 0.000 0.000 -0.433 | 0.000 0.000 -0.198 | 0.000 0.000 0.388 | 0.000 0.000 -0.311 |
| Sn4 | -0.332 0.192 0.000 | 0.000 0.000 -0.187 | 0.000 0.000 0.317 | 0.000 0.000 0.004 | 0.000 0.000 0.061 |
| Sn5 | 0.000 0.245 0.000 | 0.000 0.000 0.151 | 0.000 0.000 0.317 | 0.000 0.000 0.050 | 0.000 0.000 0.061 |
| Sn6 | -0.120 -0.070 0.000 | 0.000 0.000 0.037 | 0.000 0.000 0.317 | 0.000 0.000 -0.053 | 0.000 0.000 0.061 |

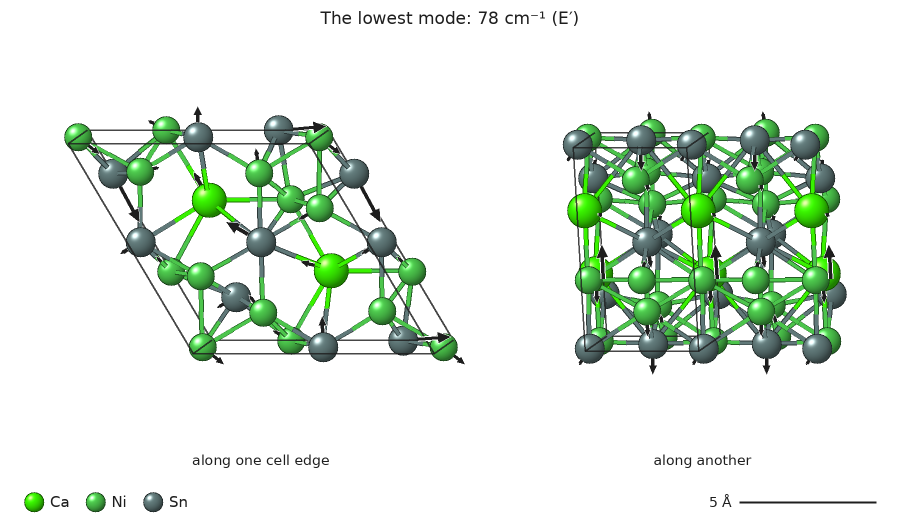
The lowest mode of polymorph S1 of CaNi5Sn3, at 78 cm⁻¹ (E′). Its kinetic energy and motion: Sn 88%. One of its partners is drawn. The arrows give the atoms' displacements, much enlarged and seen along two edges of the cell. Those under 15% of the largest are left out.

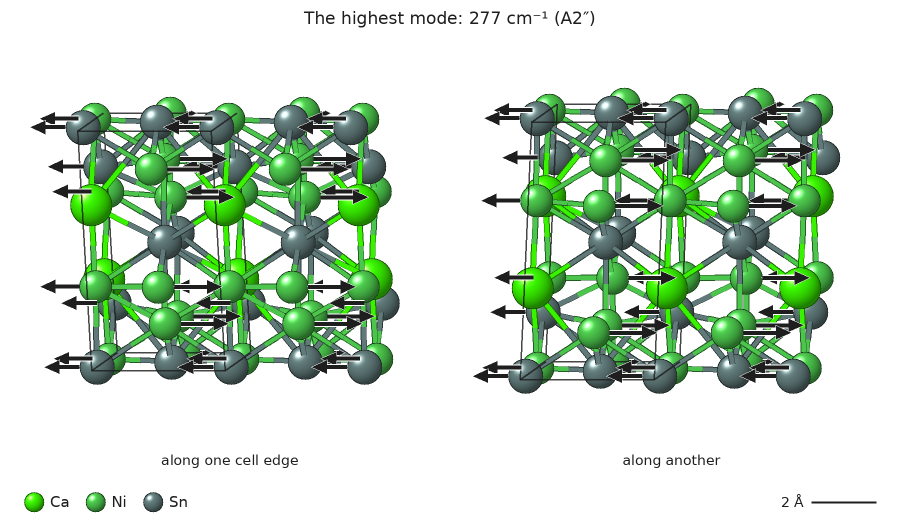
The highest mode of polymorph S1 of CaNi5Sn3, at 277 cm⁻¹ (A2″). Its kinetic energy and motion: Ni 70%, Sn 30%. The arrows give the atoms' displacements, much enlarged and seen along two edges of the cell. Those under 15% of the largest are left out.

## Convergence and error bars

To test the settings, a mode was frozen in, by 0.03 Å for the atom that moves most, in both senses. The table has its normal coordinate Q in Å √amu, and the returned forces projected on it, in eV/(Å √amu). The frequency is 521.47 times the root of (F₋ − F₊)/2Q.

| Mode | k-mesh | Cutoff (eV) | Q | F₊ | F₋ | cm⁻¹ |
| --- | --- | --- | --- | --- | --- | --- |
| 78 cm⁻¹ (E′) | 8×5×5 | 500 | 0.51967 | -0.011769 | 0.011607 | 78.20 |
| 78 cm⁻¹ (E′) | 13×7×7 | 500 | 0.51967 | -0.011761 | 0.011589 | 78.16 |
| 78 cm⁻¹ (E′) | 8×5×5 | 650 | 0.51967 | -0.011769 | 0.011607 | 78.20 |
| 277 cm⁻¹ (A2″) | 8×5×5 | 500 | 0.78148 | -0.221497 | 0.221497 | 277.62 |
| 277 cm⁻¹ (A2″) | 13×7×7 | 500 | 0.78148 | -0.221611 | 0.221611 | 277.69 |
| 277 cm⁻¹ (A2″) | 8×5×5 | 650 | 0.78148 | -0.221450 | 0.221450 | 277.59 |

So the mode at 78 cm⁻¹ (E′) moves by 0.04 for the finer mesh, 0.00 for the higher cutoff, 0.03 for freezing the mode in place of single atoms and 0.01 for the noise in the force constants, which add in quadrature to ±0.1 cm⁻¹.

So the mode at 277 cm⁻¹ (A2″) moves by 0.07 for the finer mesh, 0.03 for the higher cutoff, 0.52 for freezing the mode in place of single atoms and 0.02 for the noise in the force constants, which add in quadrature to ±0.6 cm⁻¹.

The error bars are numerical, and rounded up. They leave out the functional's own error, which is usually the larger, and all effects of temperature.

## Against the learned potential

The search for structures calculated the same modes in its learned interatomic potential, which is neither PET-MAD nor PET-OMat, and returned the frequencies in the last column.

| Place | DFT (cm⁻¹) | Potential (cm⁻¹) |
| --- | --- | --- |
| 1 | 78 | 73 |
| 2 | 78 | 73 |
| 3 | 86 | 83 |
| 4 | 86 | 83 |
| 5 | 91 | 86 |
| 6 | 95 | 93 |
| 7 | 96 | 93 |
| 8 | 96 | 93 |
| 9 | 100 | 96 |
| 10 | 100 | 96 |
| 11 | 107 | 101 |
| 12 | 108 | 102 |
| 13 | 122 | 117 |
| 14 | 126 | 120 |
| 15 | 126 | 122 |
| 16 | 126 | 122 |
| 17 | 140 | 138 |
| 18 | 140 | 138 |
| 19 | 145 | 148 |
| 20 | 149 | 148 |
| 21 | 160 | 156 |
| 22 | 161 | 156 |
| 23 | 161 | 160 |
| 24 | 168 | 165 |
| 25 | 168 | 165 |
| 26 | 172 | 167 |
| 27 | 172 | 167 |
| 28 | 174 | 167 |
| 29 | 179 | 179 |
| 30 | 179 | 179 |
| 31 | 189 | 190 |
| 32 | 189 | 190 |
| 33 | 197 | 191 |
| 34 | 197 | 195 |
| 35 | 198 | 195 |
| 36 | 204 | 198 |
| 37 | 206 | 202 |
| 38 | 210 | 205 |
| 39 | 219 | 215 |
| 40 | 220 | 216 |
| 41 | 220 | 216 |
| 42 | 233 | 232 |
| 43 | 233 | 232 |
| 44 | 240 | 233 |
| 45 | 240 | 233 |
| 46 | 247 | 244 |
| 47 | 247 | 244 |
| 48 | 269 | 263 |
| 49 | 270 | 263 |
| 50 | 270 | 270 |
| 51 | 277 | 272 |

Paired in order of frequency, the learned potential's 51 optical modes differ from DFT's by 4 cm⁻¹ in root mean square, and by 7 at most. Above 100 cm⁻¹ the potential is 2.0% lower at the median. Its lowest is 73 cm⁻¹ and its highest 272. Each method is on its own relaxed cell.

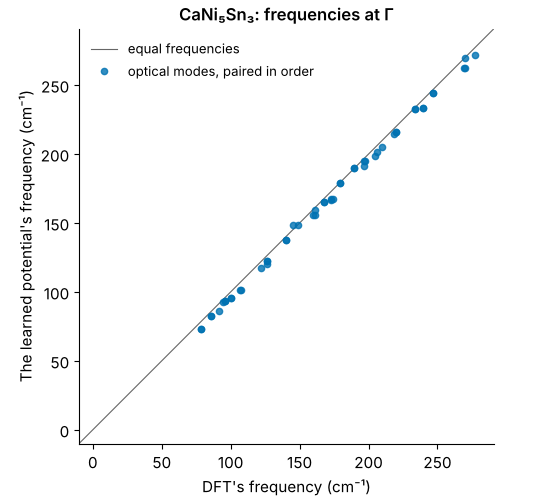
The optical frequencies at Γ of polymorph S1 of CaNi5Sn3, in the learned potential against DFT, paired in order of frequency and not by symmetry. An imaginary frequency is drawn as negative.

```
Our DFT code, r²SCAN+rVV10, a relaxation of the cell and the atoms: 18 atoms (P-62m at rest), 8×5×5 k-points, 500 eV, 5 s on one NVIDIA H100 GPU
Our DFT code, r²SCAN+rVV10, the forces and stress at rest: 18 atoms (P-62m at rest), 8×5×5 k-points, 500 eV, 4 s on one NVIDIA H100 GPU
Our DFT code, r²SCAN+rVV10, the forces of a displaced cell: 18 atoms (P-62m at rest), 8×5×5 k-points, 500 eV, 5 s (median of 14 runs) on one NVIDIA H100 GPU
Our DFT code, r²SCAN+rVV10, the forces of a frozen mode: 18 atoms (P-62m at rest), 8×5×5 k-points, 500 eV, 4 s (median of 4 runs) on one NVIDIA H100 GPU
Our DFT code, r²SCAN+rVV10, the forces of a frozen mode: 18 atoms (P-62m at rest), 13×7×7 k-points, 500 eV, 5 s (median of 4 runs) on one NVIDIA H100 GPU
Our DFT code, r²SCAN+rVV10, the forces of a frozen mode: 18 atoms (P-62m at rest), 8×5×5 k-points, 650 eV, 5 s (median of 4 runs) on one NVIDIA H100 GPU
```

## Limits

Only Γ was calculated, so these modes say nothing of distortions that enlarge the cell. They are harmonic, at 0 K.
